# Adsorption of small molecules: MnSn4HN3, polymorph F1

The nominal charges in MnSn4HN3 are Mn +2, Sn +2, H -1 and N -3.

## Set-up

The slabs are cut from polymorph F1, in its state F1-1, as DFT relaxed it. Its indices are those of the surface energies.

The adsorption energy is E = E_both − E_slab − E_molecule, which is negative where the molecule binds. It bears on how the crystal takes to air, and on its use as a sensor or a catalyst.

The face is (100), on its best cut. It is the upper side of the (100) slab, whose other side differs and isn't searched. It is in a slab of 72 atoms whose surface cell is 6.76 by 9.68 Å at 90.0°, with one molecule in it. The sites are searched in PET-MAD, an open machine-learned potential trained on r²SCAN, with the D3 dispersion correction added. D3 alone treats Mn as Cu. In each try the molecule is turned at random, lowered at a random place until it touches, and relaxed together with 10 of the slab's atoms. Those over 4 Å under the top are held. So are the magnetic atoms and their nearest neighbours, out to 1.15 times each one's shortest distance, where PET-OMat had relaxed them, since PET-MAD has no spin. Any binding to them is therefore unsure, in either direction. Water is also started split, as OH and H. A molecule counts as split if its own bonds have changed. After each try the molecule is taken away and the face relaxed again. If that lies over 0.05 eV under the clean face, the molecule has also set off a change of the face, and E_slab is the changed face's energy. A try doesn't count if it gains over 6 eV, if it only swaps an H with the slab, or if the molecule or a piece of it ends over 4.5 Å from the slab.

## The search

PET-MAD returned −448.7653 eV for the clean slab, and the following for the molecules alone.

| Molecule | Energy (eV) | Bonds (Å) |
| --- | --- | --- |
| H₂O | −15.3019 | O–H 0.96, O–H 0.96 |
| CO₂ | −24.7570 | C–O 1.16, C–O 1.16 |
| CO | −16.0395 | O–C 1.13 |
| NH₃ | −20.7768 | N–H 1.01, N–H 1.01, N–H 1.01 |

### H₂O

The contacts are the shortest distance from each of the molecule's elements to the slab, and name the molecule's atom first. The height is its mean above the face's outermost atom.

| Started | Ended | Energy (eV) | E_slab (eV) | Adsorption energy (eV) | Its bonds (Å) | Closest contacts (Å) | Height (Å) | Face's largest move (Å) | Counts |
| --- | --- | --- | --- | --- | --- | --- | --- | --- | --- |
| whole | whole | −464.6443 | −448.7653 | −0.577 | O–H 0.96, O–H 0.98 | H–N 1.91, O–H 2.27 | 1.58 | 0.05 | yes |
| whole | whole | −464.6440 | −448.7653 | −0.577 | O–H 0.96, O–H 0.98 | H–N 1.92, O–H 2.26 | 1.58 | 0.06 | yes |
| whole | whole | −464.6440 | −448.7653 | −0.577 | O–H 0.96, O–H 0.98 | H–N 1.92, O–H 2.26 | 1.58 | 0.05 | yes |
| whole | whole | −464.6438 | −448.7653 | −0.577 | O–H 0.96, O–H 0.98 | H–N 1.93, O–H 2.26 | 1.57 | 0.05 | yes |
| whole | whole | −464.6436 | −448.7653 | −0.576 | O–H 0.96, O–H 0.98 | H–N 1.92, O–H 2.27 | 1.59 | 0.06 | yes |
| whole | whole | −464.5381 | −448.7653 | −0.471 | O–H 0.96, O–H 0.97 | O–H 2.21, H–N 2.29 | 1.85 | 0.08 | yes |
| whole | whole | −464.5178 | −448.7653 | −0.451 | O–H 0.96, O–H 0.96 | O–H 2.22, H–H 2.55 | 1.28 | 0.07 | yes |
| whole | whole | −464.4837 | −448.7653 | −0.416 | O–H 0.96, O–H 0.96 | O–H 1.94, H–H 2.51 | 1.68 | 0.06 | yes |
| whole | whole | −464.4698 | −448.7653 | −0.403 | O–H 0.96, O–H 0.96 | O–H 2.01, H–H 2.48 | 1.54 | 0.06 | yes |
| whole | whole | −464.4504 | −448.7653 | −0.383 | O–H 0.95, O–H 0.95 | O–H 2.08, H–H 2.53 | 1.76 | 0.17 | yes, though still falling |
| whole | whole | −464.3410 | −448.7653 | −0.274 | O–H 0.96, O–H 0.97 | H–N 1.91, O–N 2.87 | 1.97 | 0.04 | yes |
| whole | whole | −464.3365 | −448.7653 | −0.269 | O–H 0.96, O–H 0.97 | H–N 1.95, O–N 2.91 | 2.05 | 0.07 | yes |
| whole | whole | −464.3363 | −448.7653 | −0.269 | O–H 0.96, O–H 0.97 | H–N 1.92, O–N 2.89 | 2.03 | 0.04 | yes |
| whole | whole | −464.2508 | −448.7653 | −0.184 | O–H 0.96, O–H 0.96 | H–Sn 2.83, O–Sn 3.66 | 2.26 | 0.09 | yes |
| split | whole | −464.0736 | −448.7653 | −0.006 | O–H 0.96, O–H 0.96 | H–H 5.73, O–H 5.91 | 5.48 | 0.07 | no: it left the face |
| split | split | −464.0087 | −448.7653 | 0.058 | O–H 0.96 | O–H 0.98, H–N 1.04 | 0.56 | 1.12 | no: it only swapped an H with the slab |
| split | split | −463.5077 | −448.7653 | 0.560 | O–H 0.99 | H–Sn 1.75, O–Sn 2.15 | −1.40 | 0.72 | yes |
| split | split | −463.4783 | −448.7653 | 0.589 | O–H 0.99 | H–Sn 1.74, O–Sn 2.13 | 0.21 | 0.30 | yes |
| split | split | −463.4750 | −448.7653 | 0.592 | O–H 0.99 | H–Sn 1.74, O–Sn 2.13 | 0.20 | 0.32 | yes |
| split | split | −463.4128 | −448.7653 | 0.654 | O–H 0.96 | H–Sn 1.78, O–Sn 2.06 | 0.49 | 0.23 | yes |
| split | split | −463.3854 | −448.7653 | 0.682 | O–H 0.98 | H–Sn 1.90, O–Sn 2.14 | −0.33 | 0.93 | yes |
| split | split | −463.0632 | −448.7653 | 1.004 | O–H 0.96 | H–Sn 1.91, O–Sn 2.17 | −0.67 | 0.40 | yes |
| split | split | −463.0594 | −448.7653 | 1.008 | O–H 0.96 | O–H 1.84, H–Sn 2.05 | −0.29 | 0.47 | yes |
| split | split | −462.7656 | −448.7653 | 1.302 | O–H 0.96 | H–Sn 1.88, O–Sn 1.99 | 0.34 | 0.42 | yes |
| split | split | −462.6349 | −448.7653 | 1.432 | O–H 0.96 | O–H 0.98, H–H 1.55 | 0.00 | 0.94 | no: it only swapped an H with the slab |
| split | split | −462.4785 | −448.7653 | 1.589 | O–H 0.96 | O–H 0.98, H–N 1.02 | 0.13 | 1.10 | no: it only swapped an H with the slab |
| split | split | −462.4364 | −448.7653 | 1.631 | O–H 0.96 | O–H 0.99, H–N 1.05 | 0.20 | 1.05 | no: it only swapped an H with the slab |
| split | split | −462.2843 | −448.7653 | 1.783 | O–H 0.96 | H–Mn 1.69, O–H 1.70 | 1.08 | 0.28 | yes |

### CO₂

| Started | Ended | Energy (eV) | E_slab (eV) | Adsorption energy (eV) | Its bonds (Å) | Closest contacts (Å) | Height (Å) | Face's largest move (Å) | Counts |
| --- | --- | --- | --- | --- | --- | --- | --- | --- | --- |
| whole | whole | −473.9001 | −448.7653 | −0.378 | C–O 1.16, C–O 1.17 | O–H 2.47, C–H 3.45 | 2.03 | 0.07 | yes |
| whole | whole | −473.8835 | −448.7653 | −0.361 | C–O 1.16, C–O 1.17 | O–H 2.20, C–H 3.21 | 2.20 | 0.02 | yes |
| whole | whole | −473.8760 | −448.7653 | −0.354 | C–O 1.16, C–O 1.17 | O–H 2.33, C–H 3.07 | 2.44 | 0.03 | yes |
| whole | whole | −473.8662 | −448.7653 | −0.344 | C–O 1.16, C–O 1.17 | O–H 2.40, C–H 2.78 | 2.23 | 0.03 | yes |
| whole | whole | −473.8616 | −448.7653 | −0.339 | C–O 1.16, C–O 1.17 | O–H 2.31, C–H 2.83 | 2.42 | 0.04 | yes |
| whole | whole | −473.8598 | −448.7653 | −0.337 | C–O 1.16, C–O 1.16 | O–H 2.34, C–H 2.79 | 1.94 | 0.03 | yes |
| whole | whole | −473.8597 | −448.7653 | −0.337 | C–O 1.16, C–O 1.16 | O–H 2.36, C–H 2.69 | 1.90 | 0.03 | yes |
| whole | whole | −473.8484 | −448.7653 | −0.326 | C–O 1.16, C–O 1.16 | O–H 2.39, C–N 3.23 | 2.76 | 0.07 | yes |
| whole | whole | −473.8470 | −448.7653 | −0.325 | C–O 1.16, C–O 1.17 | O–H 2.46, C–N 2.99 | 2.68 | 0.09 | yes |
| whole | whole | −473.8229 | −448.7653 | −0.301 | C–O 1.16, C–O 1.17 | O–H 2.23, C–H 2.75 | 2.25 | 0.03 | yes |
| whole | whole | −473.7760 | −448.7653 | −0.254 | C–O 1.16, C–O 1.16 | O–Sn 3.78, C–Sn 3.89 | 2.81 | 0.04 | yes |
| whole | whole | −473.7622 | −448.7653 | −0.240 | C–O 1.16, C–O 1.16 | O–Sn 3.73, C–H 3.89 | 2.41 | 0.10 | yes |
| whole | whole | −473.7447 | −448.7653 | −0.222 | C–O 1.16, C–O 1.16 | O–Sn 3.88, C–Sn 4.25 | 3.19 | 0.04 | yes |
| whole | whole | −473.6881 | −448.7653 | −0.166 | C–O 1.16, C–O 1.16 | O–Sn 3.73, C–Sn 3.85 | 2.68 | 0.08 | yes |

### CO

| Started | Ended | Energy (eV) | E_slab (eV) | Adsorption energy (eV) | Its bonds (Å) | Closest contacts (Å) | Height (Å) | Face's largest move (Å) | Counts |
| --- | --- | --- | --- | --- | --- | --- | --- | --- | --- |
| whole | whole | −464.9855 | −448.7653 | −0.181 | O–C 1.12 | C–H 2.70, O–H 3.53 | 1.88 | 0.03 | yes |
| whole | whole | −464.9515 | −448.7653 | −0.147 | O–C 1.13 | C–H 2.54, O–H 2.87 | 2.00 | 0.02 | yes |
| whole | whole | −464.9513 | −448.7653 | −0.147 | O–C 1.12 | C–H 2.72, O–N 3.61 | 2.45 | 0.02 | yes |
| whole | whole | −464.9451 | −448.7653 | −0.140 | O–C 1.12 | C–H 2.51, O–H 3.13 | 2.11 | 0.03 | yes |
| whole | whole | −464.9320 | −448.7653 | −0.127 | O–C 1.13 | C–H 2.60, O–H 2.73 | 1.95 | 0.02 | yes |
| whole | whole | −464.9017 | −448.7653 | −0.097 | O–C 1.13 | O–H 2.61, C–H 3.07 | 2.22 | 0.02 | yes |
| whole | whole | −464.8832 | −448.7653 | −0.078 | O–C 1.13 | O–H 2.35, C–H 3.42 | 2.08 | 0.06 | yes |
| whole | whole | −464.8771 | −448.7653 | −0.072 | O–C 1.13 | C–N 3.04, O–N 3.44 | 2.99 | 0.04 | yes |
| whole | whole | −464.8557 | −448.7653 | −0.051 | O–C 1.13 | C–Sn 3.62, O–Sn 4.00 | 2.65 | 0.11 | yes |
| whole | whole | −464.8425 | −448.7653 | −0.038 | O–C 1.13 | C–N 3.85, O–N 3.90 | 2.83 | 0.07 | yes |
| whole | whole | −464.8385 | −448.7653 | −0.034 | O–C 1.13 | C–N 3.99, O–Sn 4.05 | 2.89 | 0.03 | yes |
| whole | whole | −464.8379 | −448.7653 | −0.033 | O–C 1.13 | C–Sn 3.85, O–Sn 4.08 | 2.81 | 0.03 | yes |
| whole | whole | −464.8352 | −448.7653 | −0.030 | O–C 1.13 | C–N 3.64, O–N 3.64 | 3.22 | 0.02 | yes |
| whole | whole | −464.8278 | −448.7653 | −0.023 | O–C 1.13 | O–Sn 4.03, C–N 4.12 | 3.02 | 0.05 | yes |

### NH₃

| Started | Ended | Energy (eV) | E_slab (eV) | Adsorption energy (eV) | Its bonds (Å) | Closest contacts (Å) | Height (Å) | Face's largest move (Å) | Counts |
| --- | --- | --- | --- | --- | --- | --- | --- | --- | --- |
| whole | whole | −470.0568 | −448.7653 | −0.515 | N–H 1.01, N–H 1.01, N–H 1.01 | N–H 2.07, H–H 2.41 | 2.11 | 0.08 | yes |
| whole | whole | −470.0568 | −448.7653 | −0.515 | N–H 1.01, N–H 1.01, N–H 1.01 | N–H 2.08, H–H 2.40 | 2.11 | 0.08 | yes |
| whole | whole | −470.0508 | −448.7653 | −0.509 | N–H 1.01, N–H 1.01, N–H 1.01 | N–H 2.01, H–H 2.42 | 1.64 | 0.03 | yes |
| whole | whole | −470.0503 | −448.7653 | −0.508 | N–H 1.01, N–H 1.01, N–H 1.02 | N–H 2.03, H–H 2.34 | 2.05 | 0.08 | yes |
| whole | whole | −470.0485 | −448.7653 | −0.506 | N–H 1.01, N–H 1.01, N–H 1.01 | N–H 2.00, H–H 2.34 | 1.71 | 0.04 | yes |
| whole | whole | −470.0455 | −448.7653 | −0.503 | N–H 1.01, N–H 1.01, N–H 1.01 | N–H 2.01, H–H 2.32 | 1.87 | 0.08 | yes |
| whole | whole | −470.0441 | −448.7653 | −0.502 | N–H 1.01, N–H 1.01, N–H 1.01 | N–H 2.00, H–H 2.36 | 1.69 | 0.06 | yes |
| whole | whole | −470.0420 | −448.7653 | −0.500 | N–H 1.01, N–H 1.01, N–H 1.01 | N–H 2.12, H–H 2.53 | 1.49 | 0.11 | yes |
| whole | whole | −470.0275 | −448.7653 | −0.485 | N–H 1.01, N–H 1.01, N–H 1.02 | N–H 2.18, H–H 2.39 | 1.76 | 0.09 | yes |
| whole | whole | −470.0261 | −448.7653 | −0.484 | N–H 1.01, N–H 1.01, N–H 1.02 | N–H 2.18, H–H 2.42 | 1.73 | 0.10 | yes |
| whole | whole | −469.9925 | −448.7653 | −0.450 | N–H 1.01, N–H 1.01, N–H 1.01 | N–H 2.27, H–H 2.46 | 1.50 | 0.10 | yes |
| whole | whole | −469.7789 | −448.7653 | −0.237 | N–H 1.01, N–H 1.01, N–H 1.01 | H–N 3.13, N–Sn 3.69 | 2.43 | 0.06 | yes |
| whole | whole | −469.7022 | −448.7653 | −0.160 | N–H 1.01, N–H 1.01, N–H 1.01 | H–Sn 2.96, N–Sn 3.91 | 2.58 | 0.03 | yes |
| whole | whole | −469.6979 | −448.7653 | −0.156 | N–H 1.01, N–H 1.01, N–H 1.01 | H–N 2.98, N–N 3.72 | 2.37 | 0.08 | yes |

For the most strongly bound try, H₂O, E = −464.6443 − (−448.7653) − (−15.3019) = −0.577 eV. The whole search took 6 minutes on a machine with 60 CPU cores.

## Result

| Molecule | PET-MAD (eV) | Closest contacts (Å) |
| --- | --- | --- |
| H₂O | −0.58 | H–N 1.91, O–H 2.27 |
| NH₃ | −0.51 | N–H 2.07, H–H 2.41 |
| CO₂ | −0.38 | O–H 2.47, C–H 3.45 |
| CO | −0.18 | C–H 2.70, O–H 3.53 |
| H₂O, split | 0.56 | H–Sn 1.75, O–Sn 2.15 |

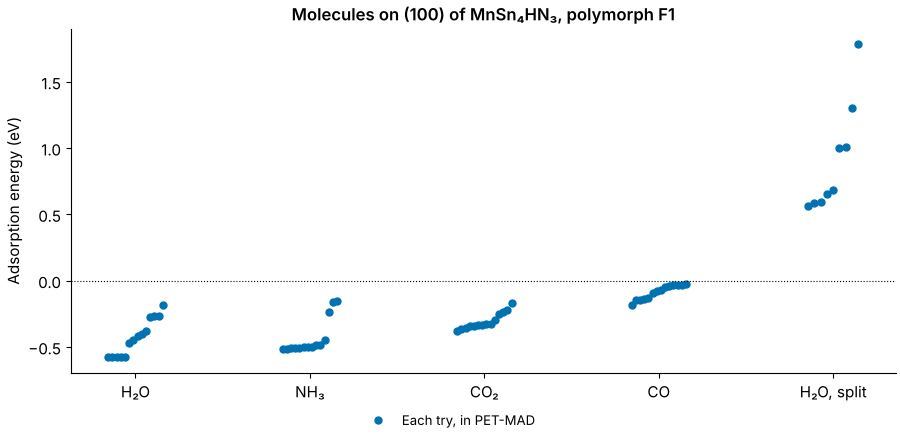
The adsorption energy at the end of each try that counts. Below zero the molecule is bound.

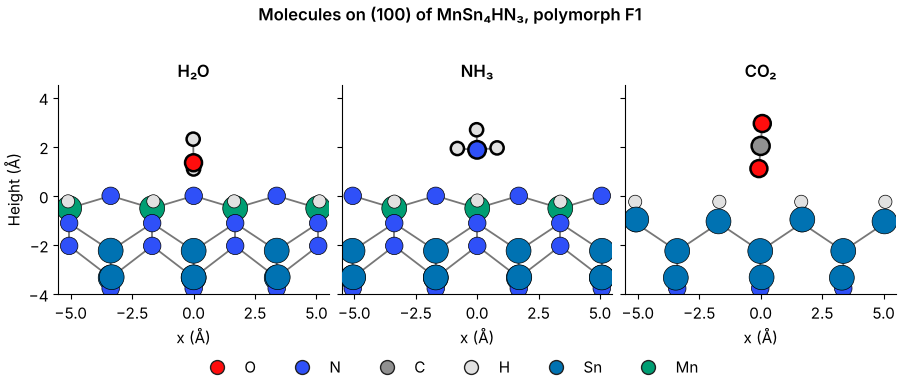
The geometries of the most strongly bound molecules in PET-MAD, seen along y, with a slice of the slab 7.2 Å deep. The molecule's atoms have heavy outlines and are drawn in front, and heights are from the face's outermost atom, which can lie outside the slice.

## Limits

These are static energies at 0 K for one molecule in each cell, with no zero-point energy or entropy. No barrier to splitting was calculated, and a search from random starts can miss the lowest site. Molecules with a spin, such as O₂, were left out, as PET-MAD has none. CO₂ was only started straight, and its lowest try stayed nearly so. Bent and bonded to the face, it might bind far more strongly. No try has a value in DFT, so these have no error bar.

## Warnings and later runs

These are from the report's output for this calculation, and apply here too.

PET-MAD usually overbinds CO₂. On other faces, DFT bound it more weakly in 95% of 257 checks, by a median of 0.15 eV, or 28%.
